# Phonon polaritons: LuTa3SeBr22, polymorph S2

The nominal charges in LuTa3SeBr22 are Lu +3, Ta +5, Se +4 and Br -1.

The modes are from r²SCAN+rVV10, and the response to a field from r²SCAN, in our DFT code.

Light and a polar vibration of the same frequency mix into a phonon polariton. Its wave vector is k = 2πν√ε(ν), where ε(ν) is ε∞ plus each mode's S/(ν₀² − ν²). The strengths S follow from the Born charges and the modes, and are printed in the log of the infrared spectrum.

With ε∞ of 4.641, 4.286 and 4.449 along x, y and z, and without damping, these give the following. A dash marks a negative permittivity, at which no wave travels. Only the diagonal is used, which is approximate in a crystal of this low symmetry.

| cm⁻¹ | ε xx | ε yy | ε zz | k/2π along x, y, z's fields (cm⁻¹) |
| --- | --- | --- | --- | --- |
| 5.4 | 8.25 | 5.68 | 7.79 | 16 13 15 |
| 10.4 | 8.29 | 5.69 | 7.82 | 30 25 29 |
| 15.4 | 8.39 | 5.72 | 7.88 | 45 37 43 |
| 20.4 | 9.14 | 5.74 | 7.89 | 62 49 57 |
| 25.4 | 8.43 | 5.74 | 8.01 | 74 61 72 |
| 30.4 | 8.54 | 5.67 | 7.72 | 89 72 84 |
| 35.4 | 9.40 | 5.96 | 8.22 | 109 86 101 |
| 40.4 | 6.93 | 5.06 | 8.33 | 106 91 117 |
| 45.4 | 9.61 | 5.68 | 8.82 | 141 108 135 |
| 50.4 | 11.37 | 5.88 | 8.84 | 170 122 150 |
| 55.4 | 6.83 | 2.13 | 6.39 | 145 81 140 |
| 60.4 | -1.80 | 5.92 | 10.58 | – 147 196 |
| 65.4 | 6.47 | 6.20 | 10.59 | 166 163 213 |
| 70.4 | 8.17 | 5.59 | 8.62 | 201 166 207 |
| 75.4 | -189.74 | 4.88 | -73.33 | – 167 – |
| 80.4 | 7.20 | 5.36 | 4.46 | 216 186 170 |
| 85.4 | 9.31 | 7.03 | 7.49 | 261 226 234 |
| 90.4 | 8.30 | 5.42 | 8.77 | 260 210 268 |
| 95.4 | 5.41 | 2.79 | 7.76 | 222 159 266 |
| 100.4 | 13.14 | 6.71 | 25.30 | 364 260 505 |
| 105.4 | 5.52 | 5.55 | 0.28 | 248 248 56 |
| 110.4 | 16.44 | 7.35 | 3.84 | 448 299 216 |
| 115.4 | 11.50 | 5.93 | 5.74 | 391 281 277 |
| 120.4 | 16.42 | 13.09 | 8.29 | 488 436 347 |
| 125.4 | -5919.06 | -36.17 | -178.56 | – – – |
| 130.4 | -1.63 | 5.52 | 6.61 | – 306 335 |
| 135.4 | -12.77 | -3.69 | 10.00 | – – 428 |
| 140.4 | 4.59 | 6.91 | 15.08 | 301 369 545 |
| 145.4 | 3.41 | 13.72 | 117.54 | 268 538 1576 |
| 150.4 | 5.96 | 4.33 | 6.10 | 367 313 371 |
| 155.4 | 7.06 | 4.47 | -3.05 | 413 329 – |
| 160.4 | 10.02 | 5.20 | 5.74 | 508 366 384 |
| 165.4 | -3.69 | 4.65 | -1.67 | – 357 – |
| 170.4 | 34.48 | 6.04 | 16.61 | 1001 419 694 |
| 175.4 | 17.35 | 5.75 | 4.98 | 731 420 391 |
| 180.4 | -1.84 | 6.18 | 7.08 | – 448 480 |
| 185.4 | 3.39 | 5.31 | -5.24 | 341 427 – |
| 190.4 | 5.60 | 6.20 | 2.36 | 450 474 293 |
| 195.4 | 7.41 | 6.68 | 3.92 | 532 505 387 |
| 200.4 | 10.61 | 7.44 | 5.01 | 653 547 448 |
| 205.4 | 308.03 | 55.53 | 7.03 | 3605 1531 545 |
| 210.4 | 3.74 | 7.56 | 8.53 | 407 578 614 |
| 215.4 | 2.32 | 4.16 | 3.39 | 328 439 397 |
| 220.4 | 8.37 | 6.17 | -7.65 | 638 547 – |
| 225.4 | 14.43 | 9.40 | 4.10 | 856 691 457 |
| 230.4 | 52.69 | 14.92 | 12.41 | 1672 890 812 |
| 235.4 | 0.36 | 60.76 | 14.68 | 141 1835 902 |
| 240.4 | -1.76 | 1.51 | 25.66 | – 295 1218 |
| 245.4 | -3.31 | 5.99 | -6.96 | – 601 – |
| 250.4 | -1.99 | -10.55 | -1.37 | – – – |
| 255.4 | -11.49 | -39.99 | 1.41 | – – 303 |
| 260.4 | -1.47 | -6.04 | -1.86 | – – – |
| 265.4 | -0.62 | -4.51 | -0.45 | – – – |
| 270.4 | 0.73 | -0.38 | 1.19 | 231 – 294 |
| 275.4 | 1.27 | 0.68 | 1.69 | 311 227 358 |
| 280.4 | 1.66 | 1.31 | 2.02 | 361 321 398 |
| 285.4 | 1.96 | 1.74 | 2.27 | 399 377 430 |
| 290.4 | 2.20 | 2.06 | 2.47 | 430 417 456 |
| 295.4 | 2.40 | 2.31 | 2.63 | 457 449 479 |
| 300.4 | 2.57 | 2.51 | 2.77 | 481 476 500 |
| 305.4 | 2.71 | 2.67 | 2.89 | 503 499 519 |
| 310.4 | 2.84 | 2.81 | 2.99 | 523 520 537 |
| 315.4 | 2.95 | 2.93 | 3.08 | 542 540 553 |
| 320.4 | 3.05 | 3.03 | 3.16 | 560 557 569 |
| 325.4 | 3.14 | 3.11 | 3.23 | 577 574 585 |
| 330.4 | 3.22 | 3.19 | 3.29 | 593 590 600 |
| 335.4 | 3.30 | 3.26 | 3.35 | 609 606 614 |
| 340.4 | 3.36 | 3.32 | 3.41 | 624 620 628 |

Where some of the whole tensor's principal values are negative and others positive the crystal is hyperbolic, and guides light on cones. These are the ranges over which the number of negative values stays the same, leaving out those narrower than 3 cm⁻¹:

| From (cm⁻¹) | To (cm⁻¹) | Signs |
| --- | --- | --- |
| 146 | 150 | one principal value negative |
| 177 | 182 | one principal value negative |
| 184 | 188 | one principal value negative |
| 206 | 209 | one principal value negative |
| 219 | 224 | one principal value negative |
| 232 | 235 | one principal value negative |
| 239 | 242 | one principal value negative |
| 242 | 248 | two negative |
| 255 | 259 | two negative |
| 265 | 273 | one principal value negative |

A flat face binds a surface polariton near where ε rises through −1, and a small sphere resonates where it rises through −2. Taking each axis as if it were isotropic, and leaving out crossings that lie within 1 cm⁻¹ of a mode with strength along that axis:

| Axis | ε = −1 (cm⁻¹) | ε = −2 (cm⁻¹) |
| --- | --- | --- |
| x | 131, 181, 208, 241, 251, 261 | 130, 180, 208, 240, 247, 257, 260 |
| y | 240, 251, 269 | 240, 251, 267 |
| z | 105, 150, 153, 156, 187, 222, 251, 261 | 105, 149, 153, 156, 186, 222, 250, 260 |

With a break of under 0.5 cm⁻¹ taken as none, the widest band in which ε is under −1 is 232.3–240.5 cm⁻¹ along x, 258.7–263.5 cm⁻¹ along y and 241.6–251.0 cm⁻¹ along z. Such a band can end within 1 cm⁻¹ of a mode, and so at a crossing that the table leaves out.

Along x the end at 240.5 cm⁻¹ is only a weak mode's break. With that break passed over, as a little damping would close it, the band goes on to 247 cm⁻¹.

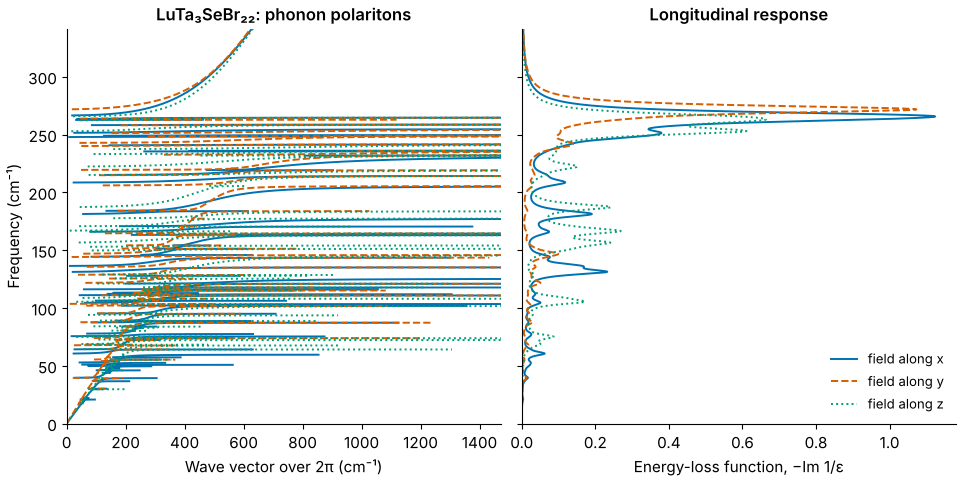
Left: the dispersion of light in polymorph S2 of LuTa3SeBr22, without damping, for a field along each Cartesian axis. No wave travels where a curve is missing. Right: the energy-loss function with the assumed widths, which peaks at the longitudinal frequencies.

The widest ranges over which it is hyperbolic without a break, on a grid with steps of 0.06 cm⁻¹, are 236–248, 265–273 and 251–259 cm⁻¹.
